# Local structure and the atoms' vibrations: K3AgSe2O6, polymorph F2

The nominal charges in K3AgSe2O6 are K +1, Ag +1, Se +4 and O -2.

The phonons here are calculated in the learned interatomic potential that was used for the structure search.

Total scattering and X-ray absorption fine structure see distances between atoms, blurred by vibration. Neighbours tend to move together, so the blur is less than their separate motions would give. For two atoms joined by the unit vector d, the mean square relative displacement is σ² = d·U₁·d + d·U₂·d − 2⟨(d·u₁)(d·u₂)⟩, where U is an atom's own mean square displacement and the last term is summed over all the phonons with their phases.

Polymorph F2's values are those of ordering F2-1 (P1, 36 atoms) alone. It stands for 100% of the weight at 300 K, which is its own and that of any other orderings that weren't calculated and are assigned to it. It is periodic, so disorder among the sites isn't included.

## Polymorph F2

The phonons are the learned potential's, from a supercell of 324 atoms and a mesh of 12×10×4 wave vectors. Distances are those of its static structure, with no thermal expansion.

### Near contacts

Each row is a set of contacts that symmetry makes equal, in the first shell of its two elements. Two elements are listed if their shortest distance is within 1.25 times the larger of their nearest-neighbour distances. A shell ends at the widest gap in their distances that begins within 1.35 times the shortest. σ² is in Å². The last column is the share of the two atoms' separate motion at 300 K that their moving together removes.

| Pair | Length (Å) | In the primitive cell | σ² at 20 K | σ² at 100 K | σ² at 200 K | σ² at 300 K | σ² at 450 K | σ² at 600 K | Correlation |
| --- | --- | --- | --- | --- | --- | --- | --- | --- | --- |
| K–O | 2.582 | 1 | 0.0048 | 0.0059 | 0.0088 | 0.0122 | 0.0174 | 0.0228 | 65% |
| K–O | 2.583 | 1 | 0.0048 | 0.0059 | 0.0089 | 0.0122 | 0.0175 | 0.0229 | 65% |
| K–O | 2.602 | 1 | 0.0050 | 0.0060 | 0.0087 | 0.0119 | 0.0171 | 0.0223 | 67% |
| K–O | 2.602 | 1 | 0.0050 | 0.0060 | 0.0087 | 0.0120 | 0.0171 | 0.0223 | 67% |
| K–O | 2.629 | 1 | 0.0058 | 0.0070 | 0.0102 | 0.0140 | 0.0201 | 0.0263 | 78% |
| K–O | 2.630 | 1 | 0.0058 | 0.0070 | 0.0102 | 0.0140 | 0.0202 | 0.0264 | 78% |
| K–O | 2.633 | 1 | 0.0057 | 0.0067 | 0.0097 | 0.0132 | 0.0190 | 0.0249 | 66% |
| K–O | 2.633 | 1 | 0.0057 | 0.0067 | 0.0097 | 0.0133 | 0.0190 | 0.0249 | 66% |
| K–O | 2.679 | 1 | 0.0055 | 0.0076 | 0.0121 | 0.0170 | 0.0247 | 0.0325 | 48% |
| K–O | 2.681 | 1 | 0.0056 | 0.0076 | 0.0122 | 0.0171 | 0.0248 | 0.0327 | 48% |
| K–O | 2.685 | 1 | 0.0064 | 0.0089 | 0.0145 | 0.0207 | 0.0301 | 0.0398 | 54% |
| K–O | 2.686 | 1 | 0.0064 | 0.0089 | 0.0146 | 0.0207 | 0.0302 | 0.0399 | 54% |
| K–O | 2.698 | 1 | 0.0070 | 0.0087 | 0.0133 | 0.0186 | 0.0270 | 0.0356 | 61% |
| K–O | 2.698 | 1 | 0.0070 | 0.0087 | 0.0133 | 0.0186 | 0.0270 | 0.0355 | 61% |
| K–O | 2.706 | 1 | 0.0068 | 0.0085 | 0.0129 | 0.0181 | 0.0261 | 0.0344 | 69% |
| K–O | 2.706 | 1 | 0.0069 | 0.0085 | 0.0129 | 0.0181 | 0.0262 | 0.0344 | 69% |
| K–O | 2.720 | 1 | 0.0066 | 0.0079 | 0.0118 | 0.0163 | 0.0235 | 0.0309 | 60% |
| K–O | 2.720 | 1 | 0.0066 | 0.0079 | 0.0117 | 0.0163 | 0.0234 | 0.0308 | 60% |
| K–O | 2.738 | 1 | 0.0069 | 0.0092 | 0.0144 | 0.0204 | 0.0297 | 0.0391 | 52% |
| K–O | 2.740 | 1 | 0.0069 | 0.0092 | 0.0146 | 0.0205 | 0.0299 | 0.0394 | 52% |
| K–O | 2.751 | 1 | 0.0069 | 0.0096 | 0.0157 | 0.0223 | 0.0326 | 0.0430 | 48% |
| K–O | 2.751 | 1 | 0.0069 | 0.0096 | 0.0156 | 0.0222 | 0.0325 | 0.0429 | 48% |
| K–O | 2.756 | 1 | 0.0081 | 0.0116 | 0.0191 | 0.0273 | 0.0400 | 0.0529 | 56% |
| K–O | 2.757 | 1 | 0.0081 | 0.0117 | 0.0192 | 0.0274 | 0.0402 | 0.0531 | 56% |
| K–O | 2.787 | 1 | 0.0094 | 0.0160 | 0.0279 | 0.0405 | 0.0599 | 0.0794 | 53% |
| K–O | 2.789 | 1 | 0.0082 | 0.0118 | 0.0193 | 0.0276 | 0.0404 | 0.0534 | 61% |
| K–O | 2.791 | 1 | 0.0095 | 0.0161 | 0.0282 | 0.0410 | 0.0606 | 0.0804 | 52% |
| K–O | 2.793 | 1 | 0.0082 | 0.0119 | 0.0195 | 0.0279 | 0.0408 | 0.0540 | 60% |
| K–O | 2.796 | 1 | 0.0085 | 0.0115 | 0.0186 | 0.0266 | 0.0389 | 0.0514 | 49% |
| K–O | 2.797 | 1 | 0.0085 | 0.0115 | 0.0186 | 0.0266 | 0.0389 | 0.0514 | 49% |
| K–O | 2.803 | 1 | 0.0081 | 0.0115 | 0.0188 | 0.0269 | 0.0394 | 0.0521 | 54% |
| K–O | 2.807 | 1 | 0.0082 | 0.0116 | 0.0190 | 0.0272 | 0.0399 | 0.0527 | 53% |
| K–O | 2.818 | 1 | 0.0087 | 0.0118 | 0.0191 | 0.0273 | 0.0400 | 0.0528 | 42% |
| K–O | 2.819 | 1 | 0.0073 | 0.0118 | 0.0202 | 0.0291 | 0.0427 | 0.0565 | 35% |
| K–O | 2.819 | 1 | 0.0087 | 0.0118 | 0.0192 | 0.0274 | 0.0401 | 0.0531 | 42% |
| K–O | 2.822 | 1 | 0.0073 | 0.0119 | 0.0204 | 0.0294 | 0.0432 | 0.0571 | 34% |
| K–O | 2.848 | 1 | 0.0091 | 0.0130 | 0.0216 | 0.0310 | 0.0456 | 0.0603 | 33% |
| K–O | 2.849 | 1 | 0.0091 | 0.0131 | 0.0218 | 0.0313 | 0.0459 | 0.0608 | 33% |
| K–O | 2.850 | 1 | 0.0082 | 0.0109 | 0.0173 | 0.0246 | 0.0360 | 0.0475 | 52% |
| K–O | 2.851 | 1 | 0.0082 | 0.0109 | 0.0174 | 0.0247 | 0.0361 | 0.0476 | 52% |
| K–O | 2.857 | 1 | 0.0092 | 0.0133 | 0.0223 | 0.0320 | 0.0471 | 0.0623 | 45% |
| K–O | 2.862 | 1 | 0.0093 | 0.0136 | 0.0228 | 0.0328 | 0.0482 | 0.0638 | 44% |
| K–O | 2.883 | 1 | 0.0094 | 0.0138 | 0.0232 | 0.0334 | 0.0492 | 0.0651 | 36% |
| K–O | 2.884 | 1 | 0.0094 | 0.0139 | 0.0234 | 0.0337 | 0.0496 | 0.0657 | 35% |
| K–O | 2.893 | 1 | 0.0104 | 0.0180 | 0.0316 | 0.0460 | 0.0681 | 0.0903 | 30% |
| K–O | 2.893 | 1 | 0.0105 | 0.0182 | 0.0319 | 0.0465 | 0.0688 | 0.0913 | 29% |
| K–O | 2.899 | 1 | 0.0092 | 0.0141 | 0.0239 | 0.0345 | 0.0508 | 0.0673 | 38% |
| K–O | 2.901 | 1 | 0.0092 | 0.0142 | 0.0239 | 0.0345 | 0.0509 | 0.0674 | 38% |
| K–O | 2.912 | 1 | 0.0099 | 0.0152 | 0.0260 | 0.0377 | 0.0555 | 0.0736 | 24% |
| K–O | 2.917 | 1 | 0.0100 | 0.0155 | 0.0265 | 0.0384 | 0.0566 | 0.0750 | 23% |
| K–O | 3.011 | 1 | 0.0103 | 0.0157 | 0.0267 | 0.0387 | 0.0571 | 0.0757 | 30% |
| K–O | 3.011 | 1 | 0.0103 | 0.0156 | 0.0267 | 0.0386 | 0.0570 | 0.0755 | 30% |
| K–O | 3.044 | 1 | 0.0106 | 0.0172 | 0.0299 | 0.0434 | 0.0642 | 0.0852 | 10% |
| K–O | 3.045 | 1 | 0.0106 | 0.0172 | 0.0299 | 0.0434 | 0.0641 | 0.0850 | 10% |
| K–O | 3.061 | 1 | 0.0196 | 0.0520 | 0.0993 | 0.1475 | 0.2202 | 0.2932 | −6% |
| K–O | 3.067 | 1 | 0.0196 | 0.0520 | 0.0992 | 0.1475 | 0.2202 | 0.2932 | −7% |
| K–O | 3.169 | 1 | 0.0145 | 0.0335 | 0.0625 | 0.0923 | 0.1375 | 0.1829 | −12% |
| K–O | 3.174 | 1 | 0.0147 | 0.0345 | 0.0645 | 0.0953 | 0.1420 | 0.1889 | −14% |
| K–O | 3.196 | 1 | 0.0165 | 0.0380 | 0.0713 | 0.1055 | 0.1573 | 0.2092 | −14% |
| K–O | 3.205 | 1 | 0.0167 | 0.0391 | 0.0735 | 0.1088 | 0.1622 | 0.2159 | −16% |
| Se–O | 1.664 | 1 | 0.0015 | 0.0015 | 0.0015 | 0.0016 | 0.0018 | 0.0020 | 94% |
| Se–O | 1.664 | 1 | 0.0015 | 0.0015 | 0.0015 | 0.0016 | 0.0018 | 0.0020 | 94% |
| Se–O | 1.673 | 1 | 0.0015 | 0.0016 | 0.0016 | 0.0016 | 0.0018 | 0.0021 | 96% |
| Se–O | 1.673 | 1 | 0.0015 | 0.0016 | 0.0016 | 0.0016 | 0.0018 | 0.0021 | 96% |
| Se–O | 1.679 | 1 | 0.0016 | 0.0016 | 0.0016 | 0.0017 | 0.0019 | 0.0021 | 94% |
| Se–O | 1.679 | 1 | 0.0016 | 0.0016 | 0.0016 | 0.0017 | 0.0019 | 0.0021 | 94% |
| Se–O | 1.685 | 1 | 0.0016 | 0.0016 | 0.0016 | 0.0017 | 0.0019 | 0.0022 | 94% |
| Se–O | 1.685 | 1 | 0.0016 | 0.0016 | 0.0016 | 0.0017 | 0.0019 | 0.0022 | 94% |
| Se–O | 1.690 | 1 | 0.0016 | 0.0016 | 0.0017 | 0.0017 | 0.0020 | 0.0023 | 96% |
| Se–O | 1.690 | 1 | 0.0016 | 0.0016 | 0.0017 | 0.0017 | 0.0020 | 0.0023 | 96% |
| Se–O | 1.693 | 1 | 0.0016 | 0.0016 | 0.0017 | 0.0017 | 0.0020 | 0.0023 | 94% |
| Se–O | 1.693 | 1 | 0.0016 | 0.0016 | 0.0017 | 0.0017 | 0.0020 | 0.0023 | 94% |
| Se–O | 1.702 | 1 | 0.0017 | 0.0017 | 0.0017 | 0.0018 | 0.0021 | 0.0025 | 96% |
| Se–O | 1.702 | 1 | 0.0017 | 0.0017 | 0.0017 | 0.0018 | 0.0021 | 0.0025 | 96% |
| Se–O | 1.705 | 1 | 0.0017 | 0.0017 | 0.0017 | 0.0018 | 0.0021 | 0.0024 | 93% |
| Se–O | 1.705 | 1 | 0.0017 | 0.0017 | 0.0017 | 0.0018 | 0.0021 | 0.0024 | 93% |
| Se–O | 1.712 | 1 | 0.0017 | 0.0017 | 0.0018 | 0.0019 | 0.0022 | 0.0025 | 95% |
| Se–O | 1.712 | 1 | 0.0017 | 0.0017 | 0.0018 | 0.0019 | 0.0022 | 0.0025 | 95% |
| Ag–O | 2.111 | 1 | 0.0027 | 0.0028 | 0.0034 | 0.0041 | 0.0055 | 0.0070 | 87% |
| Ag–O | 2.111 | 1 | 0.0027 | 0.0028 | 0.0034 | 0.0041 | 0.0055 | 0.0070 | 87% |
| Ag–O | 2.245 | 1 | 0.0038 | 0.0043 | 0.0058 | 0.0077 | 0.0108 | 0.0140 | 81% |
| Ag–O | 2.245 | 1 | 0.0037 | 0.0043 | 0.0058 | 0.0077 | 0.0108 | 0.0140 | 81% |
| Ag–O | 2.278 | 1 | 0.0041 | 0.0052 | 0.0077 | 0.0105 | 0.0150 | 0.0197 | 79% |
| Ag–O | 2.280 | 1 | 0.0041 | 0.0053 | 0.0077 | 0.0106 | 0.0151 | 0.0198 | 79% |
| Ag–O | 2.403 | 1 | 0.0048 | 0.0065 | 0.0102 | 0.0143 | 0.0207 | 0.0273 | 66% |
| Ag–O | 2.403 | 1 | 0.0048 | 0.0065 | 0.0102 | 0.0143 | 0.0207 | 0.0272 | 66% |
| Ag–O | 2.503 | 1 | 0.0074 | 0.0119 | 0.0204 | 0.0295 | 0.0434 | 0.0575 | 72% |
| Ag–O | 2.510 | 1 | 0.0076 | 0.0124 | 0.0215 | 0.0311 | 0.0459 | 0.0608 | 70% |

Where a shell is narrow, a measurement sees its thermal σ² and the static variance of its lengths added together. By kind, and split at any gap of over 0.2 Å, these are:

| Pair | Contacts in the primitive cell | Mean length (Å) | Static variance (Å²) | Thermal σ² at 20 K (Å²) | At 300 K | Range of lengths (Å) | Range of σ² at 300 K |
| --- | --- | --- | --- | --- | --- | --- | --- |
| K–O | 60 | 2.821 | 0.0237 | 0.0088 | 0.0354 | 2.582 to 3.205 | 0.0119 to 0.1475 |
| Se–O | 18 | 1.689 | 0.0002 | 0.0016 | 0.0017 | 1.664 to 1.712 | 0.0016 to 0.0019 |
| Ag–O | 10 | 2.309 | 0.0184 | 0.0046 | 0.0134 | 2.111 to 2.510 | 0.0041 to 0.0311 |

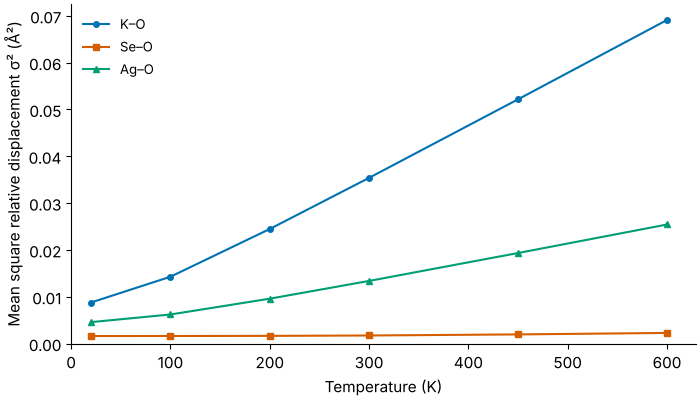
The mean σ² of each kind of near contact in F2. A stiff bond has a small value that rises slowly.

### Pair distribution

Every pair within 13.5 Å adds a Gaussian of variance σ² at its distance. With ρᵢⱼ(r) the pairs of two elements per Å and per atom, each counted from both of its atoms, ρ the atoms per Å³ and w an element's weight, G(r) = Σ wᵢ·wⱼ·ρᵢⱼ(r)/(⟨w⟩²·r) − 4πr·ρ. Here ρ = 1/17.578. For X-rays w is taken as the atomic number, and for neutrons it is the natural element's scattering length in pymatgen's table. At 300 K, in 1/Å²:

| r (Å) | X-rays | neutrons |
| --- | --- | --- |
| 1.20 | −0.86 | −0.86 |
| 1.30 | −0.93 | −0.93 |
| 1.40 | −1.00 | −1.00 |
| 1.50 | −1.07 | −1.07 |
| 1.60 | −0.56 | −0.09 |
| 1.70 | 2.93 | 6.23 |
| 1.80 | −1.10 | −0.95 |
| 1.90 | −1.36 | −1.35 |
| 2.00 | −1.33 | −1.33 |
| 2.10 | −1.00 | −1.02 |
| 2.20 | −0.97 | −0.99 |
| 2.30 | −1.02 | −1.02 |
| 2.40 | −1.15 | −1.09 |
| 2.50 | −1.02 | −0.48 |
| 2.60 | −0.52 | 1.45 |
| 2.70 | −0.52 | 1.18 |
| 2.80 | −0.90 | −0.24 |
| 2.90 | −1.18 | −0.78 |
| 3.00 | −1.33 | −1.07 |
| 3.10 | −1.11 | −1.10 |
| 3.20 | −0.11 | −0.76 |
| 3.30 | 1.64 | −0.11 |
| 3.40 | 3.04 | 0.48 |
| 3.50 | 3.48 | 0.79 |
| 3.60 | 3.21 | 0.84 |
| 3.70 | 2.51 | 0.70 |
| 3.80 | 1.67 | 0.46 |
| 3.90 | 0.86 | 0.15 |
| 4.00 | 0.24 | −0.16 |
| 4.10 | 0.04 | −0.25 |
| 4.20 | 0.19 | −0.07 |
| 4.30 | 0.19 | 0.06 |
| 4.40 | −0.11 | 0.06 |
| 4.50 | −0.47 | 0.04 |
| 4.60 | −0.74 | 0.11 |
| 4.70 | −0.89 | 0.26 |
| 4.80 | −1.05 | 0.37 |
| 4.90 | −1.21 | 0.40 |
| 5.00 | −1.35 | 0.34 |
| 5.10 | −1.46 | 0.21 |
| 5.20 | −1.57 | −0.01 |
| 5.30 | −1.59 | −0.26 |
| 5.40 | −1.41 | −0.45 |
| 5.50 | −0.90 | −0.43 |
| 5.60 | −0.17 | −0.18 |
| 5.70 | 0.52 | 0.19 |
| 5.80 | 0.90 | 0.45 |
| 5.90 | 0.80 | 0.44 |
| 6.00 | 0.47 | 0.22 |
| 6.10 | 0.31 | 0.05 |
| 6.20 | 0.36 | −0.04 |
| 6.30 | 0.50 | −0.05 |
| 6.40 | 0.66 | −0.04 |
| 6.50 | 0.78 | −0.08 |
| 6.60 | 0.87 | −0.12 |
| 6.70 | 1.08 | −0.05 |
| 6.80 | 1.55 | 0.14 |
| 6.90 | 2.21 | 0.38 |
| 7.00 | 2.76 | 0.60 |
| 7.10 | 2.77 | 0.65 |
| 7.20 | 2.04 | 0.43 |
| 7.30 | 0.77 | 0.00 |
| 7.40 | −0.54 | −0.42 |
| 7.50 | −1.49 | −0.66 |
| 7.60 | −2.00 | −0.72 |
| 7.70 | −2.23 | −0.70 |
| 7.80 | −2.37 | −0.69 |
| 7.90 | −2.51 | −0.72 |
| 8.00 | −2.61 | −0.73 |

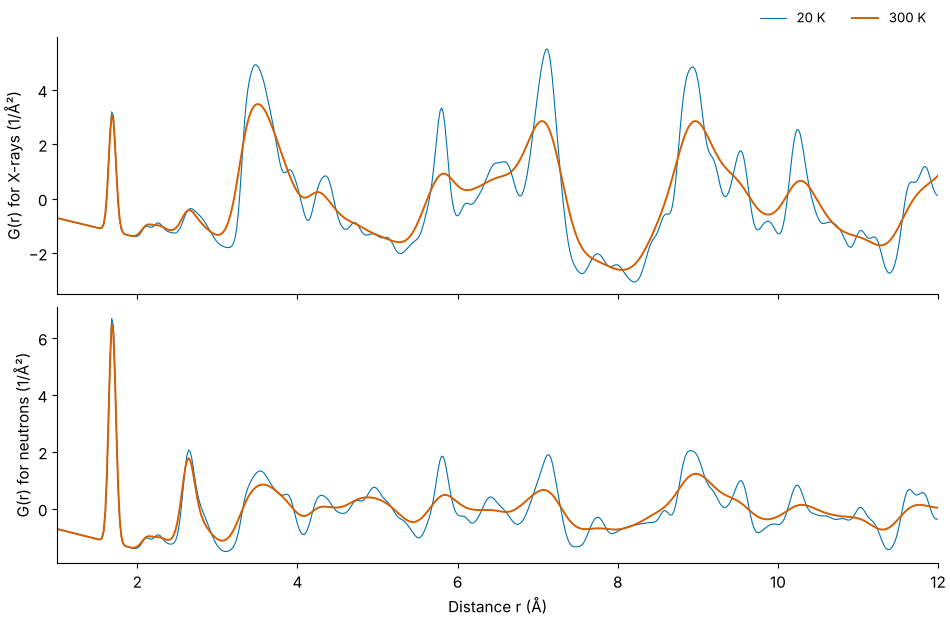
The reduced pair distribution function of F2 at 20 and 300 K, weighted for X-rays and for neutrons. The peaks' widths come from harmonic vibration alone, with no instrument's blur.

### Kinetic energies and isotopes

An atom's kinetic energy K is half of its share of every mode's energy, and its mean force constant is its mass times its mean square angular frequency. K exceeds the classical 3kT/2 by an amount that, when hot, goes as the force constant over the mass, so among one element's sites the stiffest draws the heavy isotopes most. Modes too soft to count elsewhere are given their classical energy here. For a nominal isotope one unit heavier than the element's mean mass m, whether or not it has one, ln β = (K/kT − 3/2)/(m + 1), to first order in the mass. For the first site below at 300 K that is (53.078/25.852 − 1.5)/(16.00 + 1) = 32.54×10⁻³. Between two phases at equilibrium the difference of their 1000 ln β is the vibrational part of the fractionation, per thousand. In the heaviest elements the nucleus's size matters more.

| Element | Atoms | Nearest neighbour (Å) | K at 20 K (meV) | K at 300 K | K at 600 K | Force constant (N/m) | 1000 ln β at 300 K | At 600 K |
| --- | --- | --- | --- | --- | --- | --- | --- | --- |
| O | 1 | 1.702 | 37.003 | 53.078 | 85.501 | 210 | 32.54 | 9.04 |
| O | 1 | 1.712 | 39.269 | 54.243 | 86.130 | 227 | 35.19 | 9.76 |
| O | 1 | 1.664 | 37.774 | 54.411 | 86.461 | 238 | 35.57 | 10.13 |
| O | 1 | 1.690 | 37.438 | 53.628 | 85.858 | 220 | 33.79 | 9.45 |
| O | 1 | 1.705 | 37.489 | 53.476 | 85.739 | 217 | 33.45 | 9.31 |
| O | 1 | 1.673 | 35.116 | 53.311 | 85.805 | 220 | 33.07 | 9.39 |
| O | 1 | 1.673 | 35.159 | 53.334 | 85.820 | 221 | 33.12 | 9.40 |
| O | 1 | 1.690 | 37.444 | 53.635 | 85.863 | 220 | 33.81 | 9.45 |
| O | 1 | 1.705 | 37.491 | 53.475 | 85.737 | 217 | 33.44 | 9.31 |
| O | 1 | 1.664 | 37.747 | 54.399 | 86.454 | 238 | 35.55 | 10.12 |
| O | 1 | 1.702 | 36.916 | 53.036 | 85.477 | 210 | 32.45 | 9.01 |
| O | 1 | 1.712 | 39.256 | 54.243 | 86.131 | 227 | 35.19 | 9.76 |
| O | 1 | 1.685 | 36.743 | 53.702 | 85.982 | 225 | 33.96 | 9.59 |
| O | 1 | 1.679 | 36.716 | 53.794 | 86.054 | 227 | 34.17 | 9.67 |
| O | 1 | 1.693 | 36.917 | 53.396 | 85.753 | 218 | 33.26 | 9.33 |
| O | 1 | 1.693 | 36.905 | 53.384 | 85.745 | 218 | 33.24 | 9.32 |
| O | 1 | 1.685 | 36.727 | 53.701 | 85.982 | 225 | 33.96 | 9.59 |
| O | 1 | 1.679 | 36.699 | 53.790 | 86.052 | 227 | 34.16 | 9.67 |
| K | 1 | 2.633 | 13.049 | 40.401 | 78.376 | 51 | 1.57 | 0.40 |
| K | 1 | 2.706 | 10.978 | 39.949 | 78.146 | 37 | 1.13 | 0.28 |
| K | 1 | 2.583 | 13.601 | 40.520 | 78.436 | 55 | 1.68 | 0.42 |
| K | 1 | 2.629 | 12.946 | 40.403 | 78.377 | 51 | 1.57 | 0.40 |
| K | 1 | 2.706 | 10.937 | 39.939 | 78.142 | 36 | 1.12 | 0.28 |
| K | 1 | 2.633 | 13.051 | 40.401 | 78.376 | 51 | 1.57 | 0.40 |
| K | 1 | 2.787 | 11.277 | 39.967 | 78.155 | 37 | 1.15 | 0.29 |
| K | 1 | 2.582 | 13.618 | 40.523 | 78.438 | 55 | 1.68 | 0.43 |
| K | 1 | 2.791 | 11.258 | 39.962 | 78.153 | 37 | 1.14 | 0.29 |
| Se | 1 | 1.664 | 23.441 | 46.898 | 82.095 | 595 | 3.93 | 1.10 |
| Se | 1 | 1.673 | 23.301 | 47.074 | 82.208 | 610 | 4.01 | 1.12 |
| Se | 1 | 1.673 | 23.269 | 47.064 | 82.202 | 609 | 4.01 | 1.12 |
| Se | 1 | 1.664 | 23.431 | 46.895 | 82.093 | 594 | 3.93 | 1.10 |
| Se | 1 | 1.679 | 24.071 | 47.358 | 82.376 | 633 | 4.15 | 1.17 |
| Se | 1 | 1.679 | 24.068 | 47.357 | 82.375 | 633 | 4.15 | 1.17 |
| Ag | 1 | 2.245 | 7.613 | 39.523 | 77.935 | 65 | 0.26 | 0.07 |
| Ag | 1 | 2.111 | 8.655 | 39.999 | 78.189 | 110 | 0.43 | 0.11 |
| Ag | 1 | 2.245 | 7.608 | 39.524 | 77.935 | 65 | 0.26 | 0.07 |

## Limits

As a test, six supercells were drawn from the harmonic phonons' own distribution of displacements, with zero-point motion. This is the rms force that the harmonic constants miss in them, as a share of the whole, at the first of 100, 300 and 600 K where it passes 40%. A large share need not shift an element's mean frequency much.

| T (K) | All atoms of F2 | O | K | Se | Ag |
| --- | --- | --- | --- | --- | --- |
| 300 | 49% | 53% | 53% | 44% | 52% |

The motion is harmonic, so the peaks are symmetric. These values have no error bar of their own. In F2 49% of the rms force at 300 K isn't harmonic, so its values at that temperature and above are rough. No separate long-range electric term is added to the phonons, so the splitting of longitudinal from transverse optical modes is missing at Γ and rough near it. The K–O shell has no clear end, as the next distance after 3.205 Å is 3.388 Å.
